# Isotope shifts of the vibrations: BaTi12Zn4, polymorph F1

BaTi12Zn4 is treated as an alloy, with no charges.

The state of this polymorph that was run is F1-64.

The modes are from r²SCAN+rVV10, in our DFT code. The log of the vibrations tells of the occupations.

Changing an isotope changes the masses and leaves the force constants alone, so the shifts show which atoms each line belongs to. The dynamical matrix was built again from the force constants that were calculated for the vibrations at Γ, with each of the elements below in turn given another mass, and modes were paired by the overlap of their eigenvectors. A star marks a pair whose squared overlap is under 0.7, where the new mass mixes neighbouring modes and the shift means little. The masses are physical constants.

| Element | Usual mass (amu) | Substituted mass (amu) |
| --- | --- | --- |
| Zn | 65.380 | 67.925 |
| Ti | 47.867 | 49.945 |
| Ba | 137.327 | 133.905 |

| cm⁻¹ | Symmetry | Zn's share (%), and shift with ⁶⁸Zn (cm⁻¹) | Ti's share (%), and shift with ⁵⁰Ti (cm⁻¹) | Ba's share (%), and shift with ¹³⁴Ba (cm⁻¹) |
| --- | --- | --- | --- | --- |
| 19.4 | B3g | 24, -0.09 | 48, -0.20 | 28, 0.07 |
| 19.7 | B2g | 24, -0.09 | 48, -0.20 | 28, 0.07 |
| 30.8 | Ag | 27, -0.16 | 53, -0.35 | 20, 0.08 |
| 34.3 | B2u | 21, -0.14 | 29, -0.21 | 50, 0.22 |
| 34.3 | B3u | 21, -0.14 | 29, -0.21 | 50, 0.22 |
| 43.6 | B1u | 20, -0.17 | 37, -0.35 | 43, 0.23 |
| 44.6 | B2g | 22, -0.19 | 31, -0.29 | 47, 0.26 |
| 44.7 | B3g | 22, -0.19 | 31, -0.29 | 47, 0.26 |
| 61.1 | B2u | 19, -0.22 | 60, -0.78 | 21, 0.17 |
| 61.1 | B3u | 19, -0.22 | 60, -0.77 | 21, 0.17 |
| 65.7 | Ag | 21, -0.26 | 25, -0.35 | 54, 0.45 |
| 75.3 | B1u | 15, -0.22 | 51, -0.81 | 34, 0.33 |
| 77.4 | B2g | 14, -0.20 | 71, -1.16 | 16, 0.16 |
| 77.5 | B3g | 14, -0.21 | 70, -1.15 | 16, 0.16 |
| 90.4 | B3u | 41, -0.71 | 50, -0.97 | 9, 0.11 |
| 90.7 | B2u | 41, -0.71 | 50, -0.98 | 9, 0.11 |
| 95.9 | Ag | 16, -0.29 | 66, -1.35 | 18, 0.23 |
| 107.7 | B3g | 56, -1.17 | 38, -0.89 | 5, 0.07 |
| 108.0 | B2g | 56, -1.17 | 38, -0.89 | 5, 0.08 |
| 116.9 | B1u | 55, -1.24 | 38, -0.97 | 7, 0.10 |
| 121.6 | B3u | 54, -1.25 | 41, -1.08 | 5, 0.07 |
| 122.0 | B2u | 54, -1.26 | 41, -1.07 | 5, 0.08 |
| 127.2 | B3g | 65, -1.58 | 31, -0.84 | 3, 0.06 |
| 127.2 | B2g | 65, -1.58 | 31, -0.83 | 4, 0.06 |
| 131.5 | Ag | 66, -1.65 | 27, -0.76 | 7, 0.12 |
| 138.0 | B3u | 97, -2.54 | 3, -0.10 | 0, 0.00 |
| 138.1 | B2g | 97, -2.55 | 3, -0.08 | 0, 0.00 |
| 138.6 | B2u | 97, -2.55 | 3, -0.09 | 0, 0.00 |
| 138.6 | B3g | 97, -2.55 | 3, -0.08 | 0, 0.00 |
| 145.4 | B3u | 30, -0.81 | 70, -2.11 | 0, 0.00 |
| 145.5 | B2u | 30, -0.81 | 70, -2.12 | 0, 0.00 |
| 146.8 | B1u | 58, -1.62 | 40, -1.23 | 2, 0.04 |
| 155.3 | B3g | 35, -1.05 | 65, -2.15 | 0, 0.00 |
| 155.4 | Ag | 70, -2.07 | 29, -0.99 | 1, 0.01 |
| 155.5 | B2g | 35, -1.07 | 65, -2.14 | 0, 0.00 |
| 175.6 | B3u | 23, -0.75 | 77, -2.85 | 0, 0.00 |
| 175.8 | B2u | 23, -0.75 | 77, -2.85 | 0, 0.00 |
| 176.3 | B1u | 36, -0.85* | 64, -2.14* | 0, 0.00 |
| 176.7 | B1u | 29, 0.04* | 71, -3.76* | 0, 0.00 |
| 176.8 | B2g | 29, -0.96 | 71, -2.63 | 0, 0.00 |
| 176.9 | B3g | 29, -0.97 | 71, -2.62 | 0, 0.00 |
| 177.0 | Ag | 99, -3.33 | 1, -0.03 | 0, 0.00 |
| 177.3 | B1u | 69, -3.71* | 31, -0.27 | 0, 0.00 |
| 180.0 | Ag | 62, -2.08 | 38, -1.44 | 0, 0.00 |
| 181.7 | B3u | 57, -1.99 | 43, -1.65 | 0, 0.00 |
| 181.9 | B2u | 58, -1.99 | 42, -1.65 | 0, 0.00 |
| 183.7 | B1u | 1, -0.02 | 99, -3.84 | 0, 0.00 |
| 184.2 | Ag | 0, -0.01 | 100, -3.84 | 0, 0.00 |
| 193.8 | B1u | 43, -1.58 | 57, -2.31 | 0, 0.00 |
| 196.4 | B2u | 3, -0.12 | 97, -3.97 | 0, 0.00 |
| 196.8 | B3u | 4, -0.13 | 96, -3.97 | 0, 0.00 |
| 197.7 | B2g | 34, -1.24 | 66, -2.71 | 0, 0.00 |
| 197.7 | B3g | 34, -1.24 | 66, -2.70 | 0, 0.00 |
| 200.2 | Ag | 0, -0.02 | 100, -4.19 | 0, 0.00 |
| 201.5 | B1u | 1, -0.02 | 99, -4.21 | 0, 0.00 |
| 202.7 | Ag | 0, -0.01 | 100, -4.25 | 0, 0.00 |
| 203.2 | Ag | 0, -0.01 | 100, -4.26 | 0, 0.00 |
| 205.5 | B1u | 6, -0.19 | 94, -4.03 | 0, 0.00 |
| 206.7 | B2g | 10, -0.39 | 90, -3.89 | 0, 0.00 |
| 206.8 | B3g | 10, -0.38 | 90, -3.90 | 0, 0.00 |
| 207.1 | B2u | 11, -0.40 | 89, -3.88 | 0, 0.00 |
| 207.1 | B3u | 11, -0.40 | 89, -3.87 | 0, 0.00 |
| 213.2 | Ag | 5, -0.21 | 95, -4.29 | 0, 0.00 |
| 216.9 | B1u | 0, 0.00 | 100, -4.56 | 0, 0.00 |
| 218.7 | B1u | 2, -0.08 | 98, -4.50 | 0, 0.00 |
| 219.2 | Ag | 12, -0.48 | 88, -4.08 | 0, 0.00 |
| 220.8 | B1u | 27, -1.13 | 73, -3.36 | 0, 0.00 |
| 223.5 | B3u | 12, -0.49 | 88, -4.11 | 0, 0.00 |
| 223.7 | B2u | 12, -0.49 | 88, -4.11 | 0, 0.00 |
| 226.9 | B2g | 9, -0.36 | 91, -4.33 | 0, 0.00 |
| 227.1 | B3g | 9, -0.36 | 91, -4.33 | 0, 0.00 |
| 231.3 | Ag | 15, -0.62 | 85, -4.09 | 0, 0.00 |
| 235.4 | B3u | 2, -0.11 | 98, -4.82 | 0, 0.00 |
| 235.8 | B2u | 2, -0.10 | 98, -4.83 | 0, 0.00 |
| 241.0 | B2g | 0, -0.02 | 100, -5.05 | 0, 0.00 |
| 241.1 | B3u | 0, -0.02 | 100, -5.05 | 0, 0.00 |
| 241.3 | B2u | 0, -0.02 | 100, -5.05 | 0, 0.00 |
| 241.3 | B3g | 0, -0.02 | 100, -5.05 | 0, 0.00 |
| 252.5 | B2g | 1, -0.05 | 99, -5.25 | 0, 0.00 |
| 252.8 | B3g | 1, -0.04 | 99, -5.26 | 0, 0.00 |
| 254.6 | B3u | 1, -0.02 | 99, -5.32 | 0, 0.00 |
| 254.9 | B2u | 1, -0.03 | 99, -5.33 | 0, 0.00 |
| 255.1 | B1u | 8, -0.39 | 92, -4.89 | 0, 0.00 |
| 259.7 | Ag | 6, -0.30 | 94, -5.10 | 0, 0.00 |
| 261.4 | B2g | 1, -0.04 | 99, -5.45 | 0, 0.00 |
| 261.6 | B1u | 2, -0.07 | 98, -5.41 | 0, 0.00 |
| 261.7 | B3u | 1, -0.04 | 99, -5.45 | 0, 0.00 |
| 262.1 | B3g | 1, -0.04 | 99, -5.46 | 0, 0.00 |
| 262.1 | B2u | 1, -0.04 | 99, -5.46 | 0, 0.00 |
| 270.7 | B1u | 1, -0.04 | 99, -5.64 | 0, 0.00 |
| 270.8 | Ag | 1, -0.04 | 99, -5.64 | 0, 0.00 |
| 271.1 | B2g | 0, -0.01 | 100, -5.69 | 0, 0.00 |
| 271.3 | B3g | 0, -0.01 | 100, -5.69 | 0, 0.00 |
| 271.5 | B3u | 0, -0.01 | 100, -5.69 | 0, 0.00 |
| 271.9 | B2u | 0, -0.01 | 100, -5.70 | 0, 0.00 |
| 285.8 | B2g | 1, -0.06 | 99, -5.94 | 0, 0.00 |
| 286.7 | B3g | 1, -0.06 | 99, -5.95 | 0, 0.00 |
| 286.9 | B3u | 1, -0.05 | 99, -5.97 | 0, 0.00 |
| 287.6 | B2u | 1, -0.06 | 99, -5.98 | 0, 0.00 |

For a small change of mass, or a mode that the element dominates, and unless the mode mixes with a near one of its own symmetry, a shift is close to ω[√(1 − s(1 − m/m′)) − 1], where m and m′ are the two masses and s is the element's share of the kinetic energy. That is exact for a diatomic molecule, and for any mode to first order in the change of mass. For the mode at 288 cm⁻¹ (B2u) with ⁵⁰Ti that is 287.6 × [√(1 − 0.989 × 0.0416) − 1] = -5.98 cm⁻¹, against -5.98 from the whole matrix. The shifts are harmonic, and leave out the change of volume and the disorder of a mixture of isotopes.

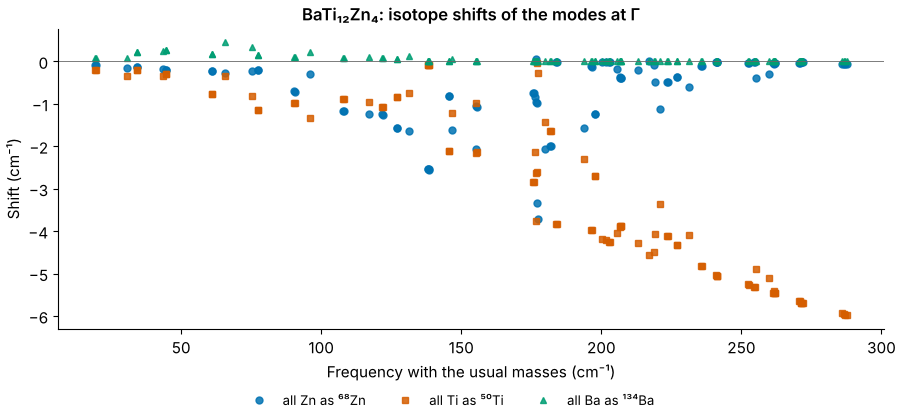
How far each real mode at Γ of polymorph F1 of BaTi12Zn4 moves when all atoms of one element are given another isotope's mass.
